# Powder patterns and thermal motion: BaTi4Ge8, polymorph S1

DFT here is VASP in r²SCAN+rVV10.

BaTi4Ge8 is treated as an alloy, with no charges.

The phonons here are calculated in the learned interatomic potential that was used for the structure search.

A powder pattern is how a laboratory would recognise the phase. The lines' places follow from the cell by Bragg's law, λ = 2d sin θ, and their strengths from the structure factor F = Σ f·exp(−2π² g·U·g)·exp(2πi g·r), summed over the atoms. Here g is the reciprocal vector of length 1/d, r an atom's place, U its tensor of mean square displacements, and f its scattering strength. For X-rays f starts at the atomic number and falls with sin θ/λ, and for neutrons it's a fixed length, which doesn't grow with the atomic number. Both come from standard tables for neutral, natural atoms. The wavelength is set to λ = 1.5406 Å (copper Kα₁) throughout.

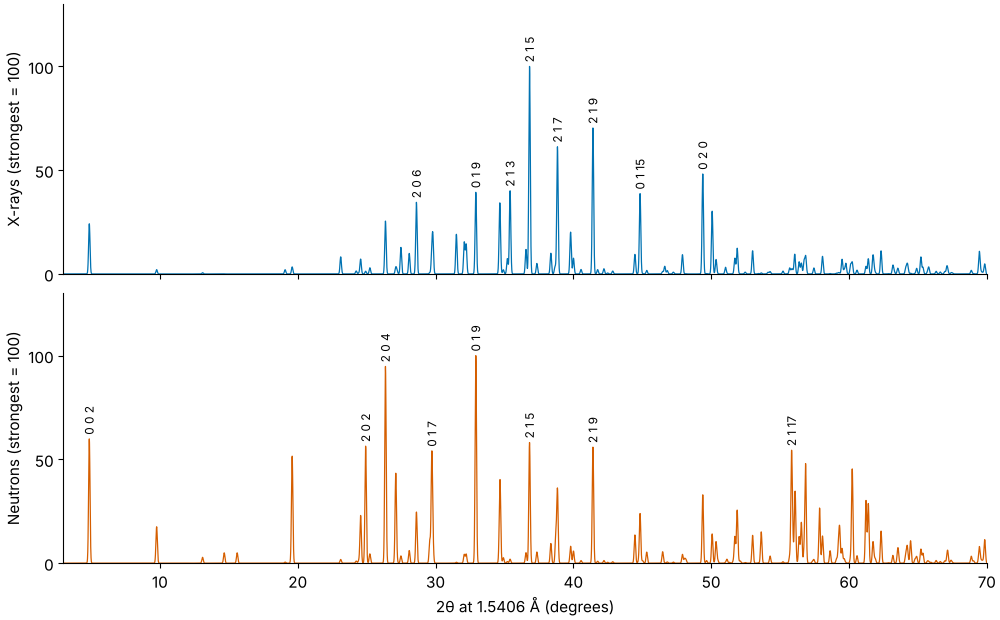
The calculated powder pattern of S1, for X-rays (top) and neutrons (bottom). Lines are given a full width of 0.12°, and some strong peaks are labelled, in the conventional cell of S1, by the reflection that adds the most at their top.

## Polymorph S1

DFT's static cell, in Amm2, has a = 7.243, b = 3.673 and c = 36.081 Å, with α = 90.0°, β = 90.0° and γ = 90.0°. The thermal strain comes from the learned potential's phonons in twelve strained cells. To first order it is the elastic compliance times Σ E·γ/V, where E is a mode's energy with its zero-point part, γ its Grüneisen tensor and V the volume. At 300 K that gives 0.52%, 0.38% and 0.36% along a, b and c. The cell then has a = 7.281, b = 3.687 and c = 36.210 Å, with α = 90.0°, β = 90.0° and γ = 90.0°, which is 1.3% larger in volume. The fractional coordinates are left as DFT's.

### Thermal motion

An atom of mass m has U = Σ E·e·e*/(m·ω²), averaged over the mesh's wave vectors and summed over the branches, where E is a mode's energy with its zero-point part and e the atom's part of its eigenvector. These come from the learned potential's harmonic phonons, on a mesh of 18×10×4. A finite mesh misses a little of the longest waves' motion. At 300 K the distinct sites have the following, in Å², with B = 8π²U for the mean.

| Element and Wyckoff letter | x | y | z | Least U | Middle | Greatest | Mean U | B |
| --- | --- | --- | --- | --- | --- | --- | --- | --- |
| Ti b | 0.5000 | 0.5000 | 0.1412 | 0.0060 | 0.0061 | 0.0061 | 0.0061 | 0.48 |
| Ti c | 0.7480 | 0.0000 | 0.4456 | 0.0053 | 0.0056 | 0.0063 | 0.0057 | 0.45 |
| Ti b | 0.5000 | 0.5000 | 0.3923 | 0.0048 | 0.0058 | 0.0065 | 0.0057 | 0.45 |
| Ti c | 0.7508 | 0.0000 | 0.0262 | 0.0047 | 0.0048 | 0.0052 | 0.0049 | 0.39 |
| Ti a | 0.0000 | 0.5000 | 0.1393 | 0.0040 | 0.0048 | 0.0051 | 0.0046 | 0.37 |
| Ti a | 0.0000 | 0.5000 | 0.3862 | 0.0066 | 0.0078 | 0.0080 | 0.0075 | 0.59 |
| Ge c | 0.7536 | 0.0000 | 0.1634 | 0.0056 | 0.0059 | 0.0093 | 0.0069 | 0.55 |
| Ge b | 0.5000 | 0.5000 | 0.4618 | 0.0047 | 0.0054 | 0.0062 | 0.0054 | 0.43 |
| Ge c | 0.6872 | 0.5000 | 0.3270 | 0.0059 | 0.0083 | 0.0140 | 0.0094 | 0.74 |
| Ge c | 0.8216 | 0.5000 | 0.2088 | 0.0065 | 0.0078 | 0.0126 | 0.0090 | 0.71 |
| Ge c | 0.7464 | 0.0000 | 0.3731 | 0.0055 | 0.0069 | 0.0079 | 0.0068 | 0.53 |
| Ge b | 0.5000 | 0.5000 | 0.0097 | 0.0042 | 0.0051 | 0.0070 | 0.0054 | 0.43 |
| Ge b | 0.5000 | 0.0000 | 0.0850 | 0.0050 | 0.0053 | 0.0065 | 0.0056 | 0.44 |
| Ge c | 0.7500 | 0.5000 | 0.0837 | 0.0049 | 0.0054 | 0.0061 | 0.0055 | 0.43 |
| Ge a | 0.0000 | 0.5000 | 0.4573 | 0.0046 | 0.0059 | 0.0076 | 0.0060 | 0.48 |
| Ge a | 0.0000 | 0.5000 | 0.0069 | 0.0046 | 0.0050 | 0.0070 | 0.0055 | 0.44 |
| Ge a | 0.0000 | 0.0000 | 0.0840 | 0.0049 | 0.0053 | 0.0058 | 0.0053 | 0.42 |
| Ba b | 0.5000 | 0.0000 | 0.2491 | 0.0084 | 0.0095 | 0.0109 | 0.0096 | 0.76 |
| Ba a | 0.0000 | 0.0000 | 0.2865 | 0.0082 | 0.0085 | 0.0102 | 0.0090 | 0.71 |

| T (K) | Mean U of Ti | Mean U of Ge | Mean U of Ba |
| --- | --- | --- | --- |
| 0 | 0.0018 | 0.0017 | 0.0015 |
| 100 | 0.0025 | 0.0027 | 0.0034 |
| 200 | 0.0040 | 0.0047 | 0.0063 |
| 300 | 0.0056 | 0.0068 | 0.0093 |
| 400 | 0.0074 | 0.0089 | 0.0124 |
| 600 | 0.0109 | 0.0133 | 0.0185 |
| 900 | 0.0162 | 0.0198 | 0.0277 |

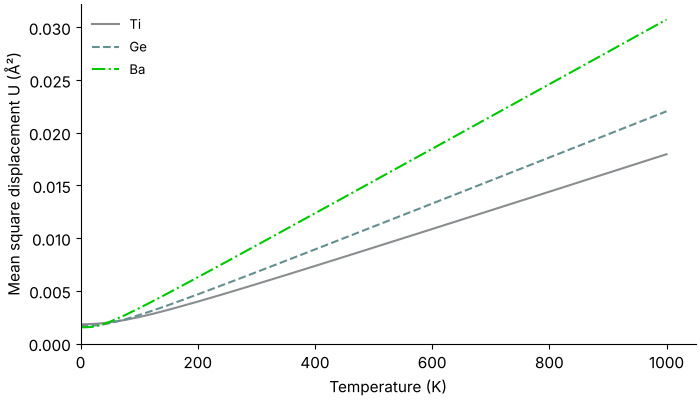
The harmonic mean square displacement along one direction in S1, averaged over directions and over each element's atoms. What remains at 0 K is zero-point motion.

### The strongest X-ray line, worked through

For 2 1 5, d = 2.4393 Å, so 2θ = 36.82° and sin θ/λ = 0.2050 per Å. Each element's sum is over its atoms in the calculated cell of 26, and holds their phases and thermal factors.

| Element | f (electrons) | Sum, real part | Imaginary part |
| --- | --- | --- | --- |
| Ti | 15.90 | −2.853 | −0.871 |
| Ge | 25.37 | −6.609 | 2.053 |
| Ba | 44.27 | −0.858 | 1.369 |

Adding f times each sum gives |F| = 269.7 electrons. The line's strength is |F|² times the number of equivalent reflections, 8, times the Lorentz and polarisation factor (1 + cos²2θ)/(sin²θ·cos θ) = 17.3. Neutrons have the same form without the factor 1 + cos²2θ.

### Lines

From 2θ = 3.1° to 70°, 129 distinct reflections reach 1% of the strongest for X-rays or for neutrons. Reflections that overlap are listed apart.

| h k l | d (Å) | 2θ (°) | Equivalents | X-ray F (electrons) | X-ray strength (strongest = 100) | Neutron F (fm) | Neutron strength (strongest = 100) |
| --- | --- | --- | --- | --- | --- | --- | --- |
| 0 0 2 | 18.1049 | 4.88 | 2 | 34.9 | 26.7 | 16.2 | 59.9 |
| 0 0 4 | 9.0524 | 9.76 | 2 | 20.5 | 2.3 | 17.5 | 17.5 |
| 1 0 2 | 6.7552 | 13.10 | 4 | 10.7 | 0.7 | 6.6 | 2.8 |
| 0 0 6 | 6.0350 | 14.67 | 2 | 5.0 | 0.1 | 13.9 | 5.0 |
| 1 0 4 | 5.6735 | 15.61 | 4 | 2.3 | 0.0 | 10.5 | 5.0 |
| 1 0 6 | 4.6464 | 19.09 | 4 | 28.4 | 2.2 | 4.1 | 0.5 |
| 0 0 8 | 4.5262 | 19.60 | 2 | 53.3 | 3.7 | 59.6 | 51.6 |
| 1 0 8 | 3.8440 | 23.12 | 4 | 69.9 | 9.1 | 9.2 | 1.8 |
| 0 1 1 | 3.6685 | 24.24 | 4 | 30.6 | 1.6 | 7.2 | 1.0 |
| 2 0 0 | 3.6405 | 24.43 | 2 | 23.3 | 0.5 | 11.2 | 1.2 |
| 0 0 10 | 3.6210 | 24.57 | 2 | 98.1 | 7.9 | 49.5 | 22.9 |
| 2 0 2 | 3.5690 | 24.93 | 4 | 30.2 | 1.4 | 55.7 | 56.3 |
| 0 1 3 | 3.5265 | 25.23 | 4 | 46.2 | 3.3 | 15.9 | 4.5 |
| 2 0 4 | 3.3776 | 26.37 | 4 | 141.0 | 28.0 | 76.1 | 94.7 |
| 0 1 5 | 3.2860 | 27.11 | 4 | 49.9 | 3.3 | 52.7 | 43.0 |
| 1 1 1 | 3.2761 | 27.20 | 8 | 26.0 | 1.8 | 5.6 | 1.0 |
| 1 0 10 | 3.2422 | 27.49 | 4 | 104.5 | 14.1 | 15.2 | 3.5 |
| 1 1 3 | 3.1739 | 28.09 | 8 | 66.5 | 10.9 | 14.5 | 6.1 |
| 2 0 6 | 3.1172 | 28.61 | 4 | 179.1 | 38.0 | 42.0 | 24.6 |
| 0 0 12 | 3.0175 | 29.58 | 2 | 33.7 | 0.6 | 40.1 | 10.6 |
| 0 1 7 | 3.0026 | 29.73 | 4 | 96.5 | 10.2 | 62.3 | 50.5 |
| 1 1 5 | 2.9951 | 29.81 | 8 | 91.8 | 18.3 | 19.6 | 9.9 |
| 2 0 8 | 2.8368 | 31.51 | 4 | 147.8 | 21.1 | 6.1 | 0.4 |
| 1 0 12 | 2.7876 | 32.08 | 4 | 134.1 | 16.7 | 19.2 | 4.2 |
| 1 1 7 | 2.7759 | 32.22 | 8 | 92.0 | 15.5 | 13.9 | 4.3 |
| 0 1 9 | 2.7184 | 32.92 | 4 | 222.4 | 43.4 | 96.5 | 100.0 |
| 0 0 14 | 2.5864 | 34.65 | 2 | 260.3 | 26.6 | 52.5 | 13.4 |
| 2 1 1 | 2.5841 | 34.69 | 8 | 90.6 | 12.9 | 38.3 | 28.6 |
| 2 0 10 | 2.5673 | 34.92 | 4 | 53.4 | 2.2 | 16.5 | 2.6 |
| 1 1 9 | 2.5467 | 35.21 | 8 | 73.2 | 8.1 | 6.3 | 0.8 |
| 2 1 3 | 2.5330 | 35.41 | 8 | 171.7 | 44.1 | 10.1 | 1.9 |
| 0 1 11 | 2.4557 | 36.56 | 4 | 136.6 | 13.0 | 23.9 | 5.1 |
| 2 1 5 | 2.4393 | 36.82 | 8 | 269.7 | 100.0 | 55.5 | 53.9 |
| 1 0 14 | 2.4372 | 36.85 | 4 | 133.4 | 12.2 | 24.1 | 5.1 |
| 3 0 2 | 2.4055 | 37.35 | 4 | 91.5 | 5.6 | 25.1 | 5.4 |
| 3 0 4 | 2.3442 | 38.37 | 4 | 132.4 | 11.0 | 34.2 | 9.5 |
| 1 1 11 | 2.3269 | 38.66 | 8 | 51.0 | 3.2 | 2.0 | 0.1 |
| 2 0 12 | 2.3232 | 38.73 | 4 | 46.0 | 1.3 | 40.9 | 13.4 |
| 2 1 7 | 2.3164 | 38.85 | 8 | 235.0 | 67.4 | 47.1 | 35.3 |
| 0 0 16 | 2.2631 | 39.80 | 2 | 277.0 | 22.2 | 46.3 | 8.1 |
| 3 0 6 | 2.2517 | 40.01 | 4 | 120.9 | 8.4 | 27.8 | 5.8 |
| 0 1 13 | 2.2226 | 40.56 | 4 | 65.5 | 2.4 | 13.0 | 1.2 |
| 2 1 9 | 2.1782 | 41.42 | 8 | 270.6 | 77.5 | 62.8 | 55.9 |
| 1 0 16 | 2.1611 | 41.76 | 4 | 66.4 | 2.3 | 11.5 | 0.9 |
| 3 0 8 | 2.1389 | 42.22 | 4 | 73.9 | 2.8 | 13.6 | 1.3 |
| 2 0 14 | 2.1085 | 42.86 | 4 | 55.9 | 1.5 | 10.0 | 0.7 |
| 2 1 11 | 2.0358 | 44.47 | 8 | 107.3 | 10.4 | 33.0 | 13.6 |
| 0 1 15 | 2.0197 | 44.84 | 4 | 309.9 | 42.5 | 62.1 | 23.7 |
| 0 0 18 | 2.0117 | 45.03 | 2 | 29.5 | 0.2 | 19.2 | 1.1 |
| 3 1 3 | 1.9993 | 45.32 | 8 | 46.7 | 1.9 | 21.0 | 5.3 |
| 3 1 5 | 1.9522 | 46.48 | 8 | 40.1 | 1.3 | 21.8 | 5.5 |
| 1 1 15 | 1.9462 | 46.63 | 8 | 70.8 | 4.1 | 3.9 | 0.2 |
| 1 0 18 | 1.9390 | 46.81 | 4 | 66.6 | 1.8 | 10.0 | 0.6 |
| 2 1 13 | 1.8970 | 47.92 | 8 | 115.9 | 10.2 | 19.6 | 4.2 |
| 3 0 12 | 1.8912 | 48.07 | 4 | 9.8 | 0.0 | 19.4 | 2.1 |
| 3 1 7 | 1.8875 | 48.17 | 8 | 11.8 | 0.1 | 12.1 | 1.6 |
| 0 1 17 | 1.8444 | 49.37 | 4 | 51.2 | 0.9 | 17.8 | 1.7 |
| 0 2 0 | 1.8437 | 49.39 | 2 | 541.7 | 52.2 | 109.6 | 31.3 |
| 0 2 2 | 1.8342 | 49.66 | 4 | 23.6 | 0.2 | 15.5 | 1.2 |
| 4 0 0 | 1.8202 | 50.07 | 2 | 439.6 | 33.3 | 74.3 | 14.1 |
| 4 0 2 | 1.8111 | 50.34 | 4 | 91.7 | 2.9 | 27.1 | 3.7 |
| 0 0 20 | 1.8105 | 50.36 | 2 | 40.5 | 0.3 | 45.7 | 5.3 |
| 3 1 9 | 1.8104 | 50.36 | 8 | 82.9 | 4.7 | 12.1 | 1.5 |
| 0 2 4 | 1.8066 | 50.48 | 4 | 16.9 | 0.1 | 16.8 | 1.4 |
| 1 1 17 | 1.7879 | 51.04 | 8 | 73.0 | 3.5 | 5.9 | 0.3 |
| 4 0 4 | 1.7845 | 51.15 | 4 | 26.2 | 0.2 | 19.4 | 1.8 |
| 2 1 15 | 1.7661 | 51.72 | 8 | 114.0 | 8.3 | 36.0 | 12.6 |
| 2 0 18 | 1.7607 | 51.89 | 4 | 207.0 | 13.6 | 72.4 | 25.2 |
| 3 1 11 | 1.7262 | 53.01 | 8 | 142.5 | 12.3 | 38.0 | 13.4 |
| 0 2 8 | 1.7075 | 53.63 | 4 | 43.7 | 0.6 | 57.5 | 15.1 |
| 4 0 8 | 1.6888 | 54.27 | 4 | 66.3 | 1.3 | 27.7 | 3.4 |
| 1 2 8 | 1.6624 | 55.21 | 8 | 52.5 | 1.5 | 8.8 | 0.7 |
| 1 1 19 | 1.6490 | 55.70 | 8 | 76.1 | 3.1 | 18.5 | 2.9 |
| 0 0 22 | 1.6459 | 55.81 | 2 | 35.8 | 0.2 | 29.5 | 1.9 |
| 2 1 17 | 1.6453 | 55.83 | 8 | 60.4 | 2.0 | 76.2 | 49.6 |
| 0 2 10 | 1.6430 | 55.92 | 4 | 78.1 | 1.6 | 48.3 | 9.9 |
| 3 1 13 | 1.6391 | 56.06 | 8 | 138.0 | 10.2 | 37.7 | 12.0 |
| 2 2 2 | 1.6381 | 56.10 | 8 | 27.6 | 0.4 | 54.1 | 24.8 |
| 4 1 1 | 1.6306 | 56.38 | 8 | 110.7 | 6.5 | 38.8 | 12.7 |
| 4 0 10 | 1.6263 | 56.54 | 4 | 148.2 | 5.7 | 68.4 | 19.6 |
| 2 0 20 | 1.6211 | 56.74 | 4 | 160.6 | 6.7 | 37.3 | 5.8 |
| 2 2 4 | 1.6183 | 56.85 | 8 | 113.5 | 6.7 | 73.7 | 45.1 |
| 4 1 3 | 1.6175 | 56.88 | 8 | 75.8 | 3.0 | 18.1 | 2.7 |
| 1 2 10 | 1.6027 | 57.45 | 8 | 79.1 | 3.2 | 14.4 | 1.7 |
| 4 1 5 | 1.5923 | 57.86 | 8 | 7.3 | 0.0 | 57.3 | 26.5 |
| 2 2 6 | 1.5869 | 58.08 | 8 | 137.8 | 9.3 | 40.3 | 13.1 |
| 0 2 12 | 1.5733 | 58.63 | 4 | 29.5 | 0.2 | 38.9 | 6.0 |
| 0 1 21 | 1.5619 | 59.10 | 4 | 41.5 | 0.4 | 22.9 | 2.1 |
| 4 0 12 | 1.5586 | 59.24 | 4 | 52.7 | 0.7 | 45.2 | 8.0 |
| 4 1 7 | 1.5566 | 59.32 | 8 | 25.5 | 0.3 | 45.2 | 15.9 |
| 3 1 15 | 1.5524 | 59.50 | 8 | 129.3 | 7.8 | 30.2 | 7.1 |
| 3 0 18 | 1.5488 | 59.65 | 4 | 97.2 | 2.2 | 23.5 | 2.1 |
| 2 2 8 | 1.5459 | 59.77 | 8 | 109.9 | 5.6 | 6.2 | 0.3 |
| 1 2 12 | 1.5378 | 60.12 | 8 | 103.1 | 4.8 | 18.2 | 2.5 |
| 2 1 19 | 1.5351 | 60.24 | 8 | 115.4 | 6.0 | 77.1 | 45.2 |
| 1 1 21 | 1.5272 | 60.58 | 8 | 66.9 | 2.0 | 21.8 | 3.6 |
| 4 1 9 | 1.5125 | 61.23 | 8 | 95.9 | 4.0 | 63.7 | 30.1 |
| 0 0 24 | 1.5087 | 61.40 | 2 | 272.6 | 8.1 | 124.5 | 28.6 |
| 0 2 14 | 1.5013 | 61.74 | 4 | 204.0 | 8.9 | 51.2 | 9.6 |
| 2 0 22 | 1.4997 | 61.81 | 4 | 117.7 | 3.0 | 23.2 | 2.0 |
| 2 2 10 | 1.4976 | 61.91 | 8 | 39.4 | 0.7 | 16.2 | 1.9 |
| 4 0 14 | 1.4886 | 62.33 | 4 | 241.5 | 12.3 | 65.4 | 15.4 |
| 1 2 14 | 1.4704 | 63.19 | 8 | 104.7 | 4.5 | 23.0 | 3.7 |
| 3 1 17 | 1.4685 | 63.28 | 8 | 55.5 | 1.3 | 2.2 | 0.0 |
| 3 2 2 | 1.4633 | 63.53 | 8 | 72.0 | 2.1 | 24.0 | 4.0 |
| 4 1 11 | 1.4623 | 63.57 | 8 | 57.6 | 1.3 | 24.9 | 4.4 |
| 3 0 20 | 1.4512 | 64.12 | 4 | 119.7 | 2.8 | 29.4 | 3.0 |
| 3 2 4 | 1.4492 | 64.22 | 8 | 104.4 | 4.3 | 32.6 | 7.3 |
| 0 1 23 | 1.4479 | 64.28 | 4 | 106.1 | 2.2 | 21.9 | 1.7 |
| 2 2 12 | 1.4442 | 64.47 | 8 | 31.3 | 0.4 | 39.6 | 10.8 |
| 5 0 4 | 1.4377 | 64.79 | 4 | 33.7 | 0.2 | 23.7 | 1.9 |
| 2 1 21 | 1.4354 | 64.91 | 8 | 87.8 | 3.0 | 21.5 | 3.1 |
| 0 2 16 | 1.4294 | 65.22 | 4 | 217.3 | 9.0 | 44.6 | 6.7 |
| 3 2 6 | 1.4265 | 65.36 | 8 | 95.8 | 3.5 | 26.5 | 4.7 |
| 1 1 23 | 1.4201 | 65.70 | 8 | 52.4 | 1.0 | 12.2 | 1.0 |
| 4 0 16 | 1.4184 | 65.79 | 4 | 136.6 | 3.5 | 14.2 | 0.7 |
| 4 1 13 | 1.4082 | 66.32 | 8 | 61.6 | 1.4 | 14.0 | 1.3 |
| 1 2 16 | 1.4026 | 66.62 | 8 | 53.2 | 1.0 | 10.9 | 0.8 |
| 3 2 8 | 1.3965 | 66.95 | 8 | 59.2 | 1.3 | 12.9 | 1.1 |
| 2 0 24 | 1.3938 | 67.10 | 4 | 137.6 | 3.4 | 21.3 | 1.5 |
| 0 0 26 | 1.3927 | 67.16 | 2 | 136.9 | 1.7 | 58.1 | 5.5 |
| 3 0 22 | 1.3622 | 68.87 | 4 | 105.2 | 1.9 | 32.4 | 3.3 |
| 0 2 18 | 1.3592 | 69.04 | 4 | 23.7 | 0.1 | 18.2 | 1.0 |
| 4 1 15 | 1.3521 | 69.46 | 8 | 184.6 | 11.4 | 34.3 | 7.3 |
| 5 0 10 | 1.3510 | 69.52 | 4 | 86.8 | 1.3 | 19.9 | 1.2 |
| 4 0 18 | 1.3497 | 69.60 | 4 | 71.1 | 0.8 | 18.2 | 1.0 |
| 0 1 25 | 1.3481 | 69.69 | 4 | 62.4 | 0.6 | 18.5 | 1.1 |
| 5 1 3 | 1.3460 | 69.82 | 8 | 66.8 | 1.5 | 21.6 | 2.9 |
| 2 1 23 | 1.3454 | 69.86 | 8 | 111.3 | 4.1 | 38.0 | 8.9 |

## Limits

Texture, absorption, anomalous scattering and diffuse scattering are left out.
